# Valence photoemission: BaZn3Au5, polymorph S248 (part 2 of 2)

Calculated with VASP (r²SCAN).

BaZn3Au5 is treated as an alloy, with no charges.

## BaZn2Au5, a competing phase

The peaks at 1.5 keV are below. A peak's place in LAK is the energy that has the same share of the electrons above it.

| Phase | Binding energy (eV) | In LAK (eV) | Height (b/eV per atom) | Made of |
| --- | --- | --- | --- | --- |
| BaZn2Au5 | 3.7 ± 0.1 | 3.8 | 4850 | Au d 97% |
| BaZn2Au5 | 5.1 ± 0.1 | 5.2 | 4400 | Au d 96% |
| BaZn2Au5 | 7.6 ± 0.1 | 7.7 | 3540 | Zn d 82%, Au d 16% |
| BaZn2Au5 | 13.6 ± 0.3 | 13.9 | 1410 | Ba p 99% |
| BaZn2Au5 | 28.6 ± 0.4 | 29.0 | 546 | Ba s 100% |

## BaZn2Au3, a competing phase

In r²SCAN, on a 7×6×6 mesh, the Fermi level is at 6.7821 eV. The settings and the last cycles are below, and then, as a sample of VASP's projections, those of the highest filled band at the first k-point. The atoms are 4 Zn, 2 Ba, 6 Au, in that order.

```
ENCUT = 500
ISMEAR = 0
SIGMA = 0.1
METAGGA = R2SCAN
LORBIT = 1
RWIGS = 1.22 1.45 1.36

       N       E                     dE             d eps       ncg     rms          rms(c)
DAV:   8    -0.397324892847E+03    0.70151E-04   -0.68997E-04 18584   0.319E-01    0.299E-02
DAV:   9    -0.397324896744E+03   -0.38976E-05   -0.97421E-05 13128   0.235E-01
   1 F= -.39732490E+03 E0= -.39731437E+03  d E =-.210554E-01

band    92 # energy    6.67352573 # occ.  1.87535339
ion      s     py     pz     px    dxy    dyz    dz2    dxz  x2-y2  fy3x2   fxyz   fyz2    fz3   fxz2   fzx2    fx3    tot
    1  0.013  0.000  0.000  0.000  0.000  0.001  0.002  0.000  0.000  0.000  0.000  0.000  0.000  0.000  0.000  0.000  0.017
    2  0.013  0.000  0.000  0.000  0.000  0.001  0.002  0.000  0.000  0.000  0.000  0.000  0.000  0.000  0.000  0.000  0.017
    3  0.013  0.000  0.000  0.000  0.000  0.001  0.002  0.000  0.000  0.000  0.000  0.000  0.000  0.000  0.000  0.000  0.017
    4  0.013  0.000  0.000  0.000  0.000  0.001  0.002  0.000  0.000  0.000  0.000  0.000  0.000  0.000  0.000  0.000  0.017
    5  0.004  0.008  0.000  0.000  0.000  0.000  0.035  0.000  0.004  0.000  0.000  0.001  0.000  0.000  0.000  0.000  0.052
    6  0.004  0.008  0.000  0.000  0.000  0.000  0.035  0.000  0.004  0.000  0.000  0.001  0.000  0.000  0.000  0.000  0.052
    7  0.004  0.000  0.000  0.018  0.003  0.000  0.002  0.000  0.012  0.000  0.000  0.000  0.000  0.000  0.000  0.000  0.038
    8  0.004  0.000  0.000  0.018  0.003  0.000  0.002  0.000  0.012  0.000  0.000  0.000  0.000  0.000  0.000  0.000  0.038
    9  0.002  0.020  0.000  0.000  0.000  0.000  0.004  0.000  0.023  0.000  0.000  0.000  0.000  0.000  0.000  0.000  0.049
   10  0.002  0.020  0.000  0.000  0.000  0.000  0.004  0.000  0.023  0.000  0.000  0.000  0.000  0.000  0.000  0.000  0.049
   11  0.004  0.000  0.000  0.018  0.003  0.000  0.002  0.000  0.012  0.000  0.000  0.000  0.000  0.000  0.000  0.000  0.038
   12  0.004  0.000  0.000  0.018  0.003  0.000  0.002  0.000  0.012  0.000  0.000  0.000  0.000  0.000  0.000  0.000  0.038
tot    0.081  0.057  0.000  0.073  0.011  0.004  0.092  0.000  0.103  0.001  0.001  0.001  0.000  0.000  0.000  0.000  0.424
```

In LAK, on a 7×6×6 mesh, the Fermi level is at 7.2024 eV. The settings and the last cycles are below, and then, as a sample of VASP's projections, those of the highest filled band at the first k-point. The atoms are 4 Zn, 2 Ba, 6 Au, in that order.

```
ENCUT = 500
ISMEAR = 0
SIGMA = 0.1
METAGGA = LAK
LORBIT = 1
RWIGS = 1.22 1.45 1.36

       N       E                     dE             d eps       ncg     rms          rms(c)
DAV:  10     0.462589331706E+03    0.15947E-04   -0.67838E-05 10544   0.731E-02    0.201E-02
DAV:  11     0.462589329090E+03   -0.26157E-05   -0.16767E-05  7464   0.465E-02
   1 F= 0.46258933E+03 E0= 0.46259912E+03  d E =-.195800E-01

band    92 # energy    7.12075956 # occ.  1.75185551
ion      s     py     pz     px    dxy    dyz    dz2    dxz  x2-y2  fy3x2   fxyz   fyz2    fz3   fxz2   fzx2    fx3    tot
    1  0.013  0.000  0.000  0.000  0.000  0.001  0.001  0.000  0.000  0.000  0.000  0.000  0.000  0.000  0.000  0.000  0.016
    2  0.013  0.000  0.000  0.000  0.000  0.001  0.001  0.000  0.000  0.000  0.000  0.000  0.000  0.000  0.000  0.000  0.016
    3  0.013  0.000  0.000  0.000  0.000  0.001  0.001  0.000  0.000  0.000  0.000  0.000  0.000  0.000  0.000  0.000  0.016
    4  0.013  0.000  0.000  0.000  0.000  0.001  0.001  0.000  0.000  0.000  0.000  0.000  0.000  0.000  0.000  0.000  0.016
    5  0.004  0.008  0.000  0.000  0.000  0.000  0.038  0.000  0.005  0.000  0.000  0.000  0.000  0.000  0.000  0.000  0.056
    6  0.004  0.008  0.000  0.000  0.000  0.000  0.038  0.000  0.005  0.000  0.000  0.000  0.000  0.000  0.000  0.000  0.056
    7  0.004  0.000  0.000  0.018  0.003  0.000  0.002  0.000  0.010  0.000  0.000  0.000  0.000  0.000  0.000  0.000  0.037
    8  0.004  0.000  0.000  0.018  0.003  0.000  0.002  0.000  0.010  0.000  0.000  0.000  0.000  0.000  0.000  0.000  0.037
    9  0.001  0.020  0.000  0.000  0.000  0.000  0.003  0.000  0.022  0.000  0.000  0.000  0.000  0.000  0.000  0.000  0.046
   10  0.001  0.020  0.000  0.000  0.000  0.000  0.003  0.000  0.022  0.000  0.000  0.000  0.000  0.000  0.000  0.000  0.046
   11  0.004  0.000  0.000  0.018  0.003  0.000  0.002  0.000  0.010  0.000  0.000  0.000  0.000  0.000  0.000  0.000  0.037
   12  0.004  0.000  0.000  0.018  0.003  0.000  0.002  0.000  0.010  0.000  0.000  0.000  0.000  0.000  0.000  0.000  0.037
tot    0.077  0.056  0.000  0.073  0.011  0.003  0.094  0.000  0.096  0.001  0.002  0.001  0.000  0.000  0.000  0.000  0.416
```

The filled states of r²SCAN, per eV and atom, summed from VASP's projections with a Gaussian of standard deviation 0.15 eV, and the two spectra in barns per eV and atom, are below. Rows with next to no filled states are left out.

| Binding energy (eV) | Zn s | Zn p | Zn d | Ba s | Ba p | Ba d | Au s | Au p | Au d | At 1.5 keV | At 6 keV |
| --- | --- | --- | --- | --- | --- | --- | --- | --- | --- | --- | --- |
| -0.4 | 0.000 | 0.000 | 0.000 | 0.000 | 0.000 | 0.000 | 0.000 | 0.000 | 0.000 | 14.4 | 0.634 |
| -0.2 | 0.001 | 0.002 | 0.001 | 0.000 | 0.000 | 0.002 | 0.002 | 0.005 | 0.004 | 48.5 | 2.14 |
| 0.0 | 0.005 | 0.010 | 0.003 | 0.001 | 0.002 | 0.006 | 0.007 | 0.018 | 0.018 | 106 | 4.68 |
| 0.2 | 0.009 | 0.017 | 0.006 | 0.001 | 0.003 | 0.010 | 0.014 | 0.031 | 0.033 | 159 | 7.03 |
| 0.4 | 0.011 | 0.017 | 0.006 | 0.001 | 0.003 | 0.010 | 0.017 | 0.031 | 0.035 | 178 | 7.89 |
| 0.6 | 0.008 | 0.014 | 0.005 | 0.001 | 0.002 | 0.006 | 0.015 | 0.022 | 0.027 | 176 | 7.83 |
| 0.8 | 0.010 | 0.019 | 0.006 | 0.001 | 0.002 | 0.006 | 0.019 | 0.026 | 0.034 | 183 | 8.11 |
| 1.0 | 0.011 | 0.021 | 0.007 | 0.001 | 0.002 | 0.005 | 0.019 | 0.027 | 0.038 | 197 | 8.68 |
| 1.2 | 0.012 | 0.018 | 0.006 | 0.001 | 0.002 | 0.004 | 0.017 | 0.023 | 0.038 | 219 | 9.57 |
| 1.4 | 0.018 | 0.020 | 0.009 | 0.001 | 0.003 | 0.005 | 0.025 | 0.030 | 0.057 | 249 | 10.9 |
| 1.6 | 0.018 | 0.019 | 0.009 | 0.001 | 0.003 | 0.005 | 0.031 | 0.029 | 0.062 | 259 | 11.3 |
| 1.8 | 0.013 | 0.014 | 0.007 | 0.001 | 0.002 | 0.004 | 0.029 | 0.020 | 0.050 | 238 | 10.4 |
| 2.0 | 0.009 | 0.010 | 0.005 | 0.000 | 0.001 | 0.003 | 0.025 | 0.013 | 0.046 | 223 | 9.65 |
| 2.2 | 0.008 | 0.009 | 0.005 | 0.000 | 0.001 | 0.003 | 0.027 | 0.011 | 0.053 | 260 | 11 |
| 2.4 | 0.009 | 0.012 | 0.008 | 0.000 | 0.002 | 0.005 | 0.040 | 0.013 | 0.087 | 370 | 15.3 |
| 2.6 | 0.012 | 0.016 | 0.013 | 0.000 | 0.003 | 0.006 | 0.058 | 0.016 | 0.157 | 515 | 21 |
| 2.8 | 0.012 | 0.015 | 0.013 | 0.001 | 0.005 | 0.005 | 0.062 | 0.015 | 0.202 | 617 | 24.8 |
| 3.0 | 0.009 | 0.010 | 0.009 | 0.001 | 0.004 | 0.003 | 0.044 | 0.011 | 0.182 | 700 | 27.6 |
| 3.2 | 0.007 | 0.007 | 0.009 | 0.001 | 0.004 | 0.003 | 0.035 | 0.011 | 0.234 | 944 | 36.1 |
| 3.4 | 0.007 | 0.008 | 0.015 | 0.001 | 0.004 | 0.003 | 0.029 | 0.011 | 0.452 | 1510 | 56.4 |
| 3.6 | 0.007 | 0.010 | 0.030 | 0.001 | 0.003 | 0.002 | 0.023 | 0.012 | 0.781 | 2430 | 89.4 |
| 3.8 | 0.009 | 0.012 | 0.054 | 0.001 | 0.004 | 0.003 | 0.019 | 0.014 | 1.231 | 3600 | 132 |
| 4.0 | 0.010 | 0.015 | 0.079 | 0.001 | 0.006 | 0.004 | 0.021 | 0.015 | 1.853 | 4580 | 167 |
| 4.2 | 0.008 | 0.017 | 0.078 | 0.001 | 0.007 | 0.004 | 0.022 | 0.014 | 1.852 | 4800 | 175 |
| 4.4 | 0.005 | 0.017 | 0.068 | 0.001 | 0.006 | 0.004 | 0.020 | 0.013 | 1.451 | 4380 | 159 |
| 4.6 | 0.006 | 0.018 | 0.077 | 0.002 | 0.007 | 0.004 | 0.023 | 0.015 | 1.357 | 3890 | 141 |
| 4.8 | 0.007 | 0.017 | 0.074 | 0.002 | 0.006 | 0.004 | 0.021 | 0.014 | 1.165 | 3560 | 129 |
| 5.0 | 0.008 | 0.015 | 0.090 | 0.001 | 0.006 | 0.003 | 0.015 | 0.011 | 1.106 | 3550 | 128 |
| 5.2 | 0.011 | 0.018 | 0.125 | 0.001 | 0.006 | 0.004 | 0.023 | 0.013 | 1.335 | 3900 | 140 |
| 5.4 | 0.015 | 0.020 | 0.142 | 0.001 | 0.006 | 0.004 | 0.039 | 0.018 | 1.506 | 4300 | 155 |
| 5.6 | 0.015 | 0.024 | 0.163 | 0.001 | 0.007 | 0.005 | 0.059 | 0.020 | 1.670 | 4290 | 155 |
| 5.8 | 0.012 | 0.027 | 0.148 | 0.001 | 0.008 | 0.005 | 0.069 | 0.014 | 1.298 | 3520 | 127 |
| 6.0 | 0.010 | 0.022 | 0.107 | 0.001 | 0.005 | 0.003 | 0.056 | 0.008 | 0.644 | 2270 | 81.7 |
| 6.2 | 0.012 | 0.014 | 0.087 | 0.000 | 0.002 | 0.001 | 0.034 | 0.005 | 0.253 | 1240 | 44.1 |
| 6.4 | 0.015 | 0.013 | 0.074 | 0.000 | 0.002 | 0.001 | 0.031 | 0.004 | 0.149 | 718 | 25 |
| 6.6 | 0.025 | 0.012 | 0.075 | 0.000 | 0.001 | 0.001 | 0.025 | 0.005 | 0.128 | 555 | 18.7 |
| 6.8 | 0.043 | 0.009 | 0.094 | 0.000 | 0.002 | 0.001 | 0.021 | 0.008 | 0.116 | 582 | 17.3 |
| 7.0 | 0.055 | 0.007 | 0.195 | 0.000 | 0.003 | 0.001 | 0.026 | 0.011 | 0.094 | 875 | 18 |
| 7.2 | 0.050 | 0.005 | 0.804 | 0.000 | 0.004 | 0.001 | 0.028 | 0.011 | 0.070 | 1720 | 22.6 |
| 7.4 | 0.036 | 0.004 | 2.470 | 0.000 | 0.004 | 0.000 | 0.023 | 0.013 | 0.120 | 3120 | 33.2 |
| 7.6 | 0.028 | 0.006 | 4.177 | 0.000 | 0.004 | 0.001 | 0.027 | 0.016 | 0.258 | 4220 | 44 |
| 7.8 | 0.025 | 0.007 | 3.639 | 0.000 | 0.005 | 0.001 | 0.048 | 0.014 | 0.275 | 4050 | 44.6 |
| 8.0 | 0.024 | 0.007 | 1.823 | 0.000 | 0.003 | 0.001 | 0.058 | 0.008 | 0.159 | 2830 | 34.8 |
| 8.2 | 0.029 | 0.008 | 0.813 | 0.000 | 0.002 | 0.000 | 0.058 | 0.005 | 0.110 | 1590 | 23.5 |
| 8.4 | 0.034 | 0.006 | 0.307 | 0.000 | 0.003 | 0.000 | 0.048 | 0.004 | 0.066 | 790 | 15.1 |
| 8.6 | 0.029 | 0.003 | 0.082 | 0.000 | 0.003 | 0.000 | 0.034 | 0.002 | 0.030 | 372 | 9.6 |
| 8.8 | 0.027 | 0.002 | 0.030 | 0.000 | 0.003 | 0.000 | 0.029 | 0.002 | 0.019 | 188 | 6.48 |
| 9.0 | 0.024 | 0.001 | 0.016 | 0.000 | 0.002 | 0.000 | 0.026 | 0.001 | 0.014 | 113 | 4.72 |
| 9.2 | 0.017 | 0.001 | 0.008 | 0.000 | 0.001 | 0.000 | 0.018 | 0.001 | 0.008 | 70.7 | 3.24 |
| 9.4 | 0.009 | 0.000 | 0.003 | 0.000 | 0.001 | 0.000 | 0.010 | 0.000 | 0.004 | 38.3 | 1.84 |
| 9.6 | 0.003 | 0.000 | 0.001 | 0.000 | 0.000 | 0.000 | 0.003 | 0.000 | 0.001 | 16.1 | 0.799 |
| 13.6 | 0.000 | 0.000 | 0.000 | 0.000 | 0.021 | 0.000 | 0.000 | 0.000 | 0.000 | 287 | 14.2 |
| 13.8 | 0.000 | 0.000 | 0.000 | 0.000 | 0.376 | 0.000 | 0.001 | 0.001 | 0.001 | 873 | 43.2 |
| 14.0 | 0.001 | 0.000 | 0.000 | 0.000 | 1.377 | 0.000 | 0.003 | 0.002 | 0.004 | 1550 | 76.6 |
| 14.2 | 0.001 | 0.000 | 0.000 | 0.000 | 1.433 | 0.000 | 0.004 | 0.002 | 0.004 | 1660 | 82.2 |
| 14.4 | 0.000 | 0.000 | 0.000 | 0.000 | 0.695 | 0.000 | 0.002 | 0.001 | 0.002 | 1110 | 54.9 |
| 14.6 | 0.000 | 0.000 | 0.000 | 0.000 | 0.111 | 0.000 | 0.000 | 0.000 | 0.000 | 464 | 23 |
| 14.8 | 0.000 | 0.000 | 0.000 | 0.000 | 0.004 | 0.000 | 0.000 | 0.000 | 0.000 | 118 | 5.87 |
| 28.8 | 0.000 | 0.000 | 0.000 | 0.016 | 0.000 | 0.000 | 0.000 | 0.000 | 0.000 | 189 | 13.1 |
| 29.0 | 0.000 | 0.000 | 0.000 | 0.274 | 0.000 | 0.000 | 0.000 | 0.000 | 0.000 | 505 | 35.1 |
| 29.2 | 0.000 | 0.000 | 0.000 | 0.796 | 0.000 | 0.000 | 0.000 | 0.000 | 0.000 | 733 | 50.9 |
| 29.4 | 0.000 | 0.000 | 0.000 | 0.399 | 0.000 | 0.000 | 0.000 | 0.000 | 0.000 | 576 | 40 |
| 29.6 | 0.000 | 0.000 | 0.000 | 0.034 | 0.000 | 0.000 | 0.000 | 0.000 | 0.000 | 245 | 17 |
| 29.8 | 0.000 | 0.000 | 0.000 | 0.001 | 0.000 | 0.000 | 0.000 | 0.000 | 0.000 | 56.4 | 3.92 |

The peaks at 1.5 keV are below. A peak's place in LAK is the energy that has the same share of the electrons above it.

| Phase | Binding energy (eV) | In LAK (eV) | Height (b/eV per atom) | Made of |
| --- | --- | --- | --- | --- |
| BaZn2Au3 | 4.1 ± 0.1 | 4.2 | 4800 | Au d 97% |
| BaZn2Au3 | 5.5 ± 0.1 | 5.6 | 4380 | Au d 94% |
| BaZn2Au3 | 7.7 ± 0.1 | 7.8 | 4320 | Zn d 83%, Au d 14% |
| BaZn2Au3 | 14.1 ± 0.3 | 14.4 | 1700 | Ba p 99% |
| BaZn2Au3 | 29.2 ± 0.3 | 29.5 | 733 | Ba s 100% |

## ZnAu, a competing phase

In r²SCAN, on a 8×8×8 mesh, the Fermi level is at 7.8867 eV. The settings and the last cycles are below, and then, as a sample of VASP's projections, those of the highest filled band at the first k-point. The atoms are 4 Zn, 4 Au, in that order.

```
ENCUT = 500
ISMEAR = 0
SIGMA = 0.1
METAGGA = R2SCAN
LORBIT = 1
RWIGS = 1.22 1.36

       N       E                     dE             d eps       ncg     rms          rms(c)
DAV:   8    -0.236969882946E+03    0.91347E-04   -0.23571E-04  9824   0.207E-01    0.215E-01
DAV:   9    -0.236969880810E+03    0.21357E-05   -0.16766E-05  4432   0.132E-01
   1 F= -.23696988E+03 E0= -.23696564E+03  d E =-.847848E-02

band    63 # energy    7.10824851 # occ.  2.00000000
ion      s     py     pz     px    dxy    dyz    dz2    dxz  x2-y2  fy3x2   fxyz   fyz2    fz3   fxz2   fzx2    fx3    tot
    1  0.020  0.012  0.003  0.000  0.000  0.000  0.001  0.000  0.011  0.000  0.000  0.000  0.000  0.000  0.000  0.000  0.049
    2  0.008  0.001  0.011  0.008  0.000  0.000  0.013  0.000  0.001  0.000  0.000  0.000  0.000  0.000  0.000  0.000  0.042
    3  0.070  0.003  0.001  0.000  0.000  0.000  0.000  0.000  0.001  0.000  0.000  0.000  0.000  0.000  0.000  0.000  0.076
    4  0.005  0.005  0.002  0.013  0.000  0.000  0.008  0.000  0.007  0.000  0.000  0.000  0.000  0.000  0.000  0.000  0.040
    5  0.010  0.002  0.002  0.011  0.005  0.000  0.052  0.002  0.038  0.000  0.000  0.000  0.000  0.000  0.000  0.000  0.123
    6  0.004  0.007  0.000  0.001  0.002  0.006  0.068  0.000  0.042  0.000  0.000  0.000  0.000  0.000  0.000  0.000  0.130
    7  0.035  0.013  0.012  0.016  0.002  0.001  0.004  0.001  0.008  0.000  0.000  0.000  0.000  0.000  0.000  0.000  0.093
    8  0.002  0.001  0.006  0.000  0.000  0.004  0.008  0.004  0.107  0.000  0.000  0.000  0.000  0.000  0.000  0.000  0.133
tot    0.155  0.045  0.037  0.051  0.008  0.012  0.152  0.008  0.215  0.000  0.000  0.000  0.000  0.000  0.000  0.000  0.686
```

In LAK, on a 8×8×8 mesh, the Fermi level is at 8.2927 eV. The settings and the last cycles are below, and then, as a sample of VASP's projections, those of the highest filled band at the first k-point. The atoms are 4 Zn, 4 Au, in that order.

```
ENCUT = 500
ISMEAR = 0
SIGMA = 0.1
METAGGA = LAK
LORBIT = 1
RWIGS = 1.22 1.36

       N       E                     dE             d eps       ncg     rms          rms(c)
DAV:   8     0.283441631985E+03    0.15402E-04   -0.12337E-05  4520   0.841E-02    0.109E-02
DAV:   9     0.283441638826E+03    0.68409E-05   -0.53836E-06  4096   0.557E-02
   1 F= 0.28344164E+03 E0= 0.28344594E+03  d E =-.859441E-02

band    63 # energy    7.47172529 # occ.  2.00000000
ion      s     py     pz     px    dxy    dyz    dz2    dxz  x2-y2  fy3x2   fxyz   fyz2    fz3   fxz2   fzx2    fx3    tot
    1  0.017  0.008  0.009  0.001  0.000  0.000  0.002  0.000  0.010  0.000  0.000  0.000  0.000  0.000  0.000  0.000  0.047
    2  0.016  0.005  0.011  0.002  0.000  0.000  0.005  0.000  0.007  0.000  0.000  0.000  0.000  0.000  0.000  0.000  0.047
    3  0.044  0.004  0.005  0.002  0.000  0.000  0.000  0.000  0.006  0.000  0.000  0.000  0.000  0.000  0.000  0.000  0.062
    4  0.024  0.005  0.005  0.006  0.000  0.000  0.002  0.000  0.008  0.000  0.000  0.000  0.000  0.000  0.000  0.000  0.051
    5  0.008  0.007  0.005  0.003  0.003  0.001  0.068  0.004  0.023  0.000  0.000  0.000  0.000  0.000  0.000  0.000  0.121
    6  0.008  0.009  0.004  0.000  0.002  0.002  0.072  0.003  0.021  0.000  0.000  0.000  0.000  0.000  0.000  0.000  0.122
    7  0.022  0.012  0.012  0.006  0.001  0.001  0.030  0.004  0.020  0.000  0.000  0.000  0.000  0.000  0.000  0.000  0.107
    8  0.012  0.008  0.010  0.001  0.001  0.001  0.030  0.005  0.050  0.000  0.000  0.000  0.000  0.000  0.000  0.000  0.117
tot    0.151  0.059  0.060  0.020  0.008  0.004  0.209  0.016  0.145  0.000  0.000  0.000  0.000  0.000  0.000  0.001  0.675
```

The filled states of r²SCAN, per eV and atom, summed from VASP's projections with a Gaussian of standard deviation 0.15 eV, and the two spectra in barns per eV and atom, are below. Rows with next to no filled states are left out.

| Binding energy (eV) | Zn s | Zn p | Zn d | Au s | Au p | Au d | At 1.5 keV | At 6 keV |
| --- | --- | --- | --- | --- | --- | --- | --- | --- |
| -0.4 | 0.000 | 0.000 | 0.000 | 0.000 | 0.000 | 0.000 | 16.7 | 0.715 |
| -0.2 | 0.002 | 0.003 | 0.001 | 0.002 | 0.003 | 0.006 | 61.6 | 2.63 |
| 0.0 | 0.011 | 0.014 | 0.006 | 0.009 | 0.019 | 0.030 | 140 | 6.01 |
| 0.2 | 0.020 | 0.025 | 0.012 | 0.017 | 0.035 | 0.054 | 214 | 9.15 |
| 0.4 | 0.020 | 0.024 | 0.011 | 0.015 | 0.033 | 0.056 | 248 | 10.6 |
| 0.6 | 0.017 | 0.024 | 0.010 | 0.017 | 0.030 | 0.055 | 257 | 10.9 |
| 0.8 | 0.016 | 0.023 | 0.012 | 0.023 | 0.028 | 0.058 | 271 | 11.5 |
| 1.0 | 0.018 | 0.024 | 0.013 | 0.026 | 0.029 | 0.071 | 289 | 12.1 |
| 1.2 | 0.018 | 0.024 | 0.012 | 0.024 | 0.029 | 0.075 | 292 | 12.2 |
| 1.4 | 0.014 | 0.022 | 0.009 | 0.017 | 0.026 | 0.061 | 285 | 11.9 |
| 1.6 | 0.015 | 0.022 | 0.011 | 0.018 | 0.026 | 0.069 | 300 | 12.4 |
| 1.8 | 0.016 | 0.023 | 0.013 | 0.029 | 0.026 | 0.092 | 328 | 13.5 |
| 2.0 | 0.013 | 0.021 | 0.011 | 0.029 | 0.022 | 0.093 | 337 | 13.7 |
| 2.2 | 0.010 | 0.014 | 0.009 | 0.023 | 0.015 | 0.084 | 341 | 13.7 |
| 2.4 | 0.011 | 0.015 | 0.012 | 0.025 | 0.015 | 0.105 | 371 | 14.7 |
| 2.6 | 0.015 | 0.017 | 0.016 | 0.028 | 0.020 | 0.130 | 397 | 15.7 |
| 2.8 | 0.011 | 0.013 | 0.013 | 0.021 | 0.015 | 0.110 | 400 | 15.6 |
| 3.0 | 0.008 | 0.008 | 0.012 | 0.017 | 0.010 | 0.104 | 461 | 17.6 |
| 3.2 | 0.011 | 0.011 | 0.020 | 0.023 | 0.013 | 0.187 | 689 | 25.8 |
| 3.4 | 0.010 | 0.011 | 0.024 | 0.023 | 0.012 | 0.310 | 1180 | 43.4 |
| 3.6 | 0.008 | 0.012 | 0.036 | 0.021 | 0.011 | 0.633 | 1980 | 72.4 |
| 3.8 | 0.008 | 0.013 | 0.061 | 0.016 | 0.012 | 1.079 | 2950 | 107 |
| 4.0 | 0.008 | 0.015 | 0.092 | 0.012 | 0.013 | 1.403 | 3740 | 135 |
| 4.2 | 0.007 | 0.016 | 0.116 | 0.011 | 0.012 | 1.519 | 4090 | 147 |
| 4.4 | 0.005 | 0.019 | 0.123 | 0.012 | 0.011 | 1.407 | 4070 | 146 |
| 4.6 | 0.005 | 0.023 | 0.134 | 0.012 | 0.013 | 1.357 | 3870 | 138 |
| 4.8 | 0.007 | 0.028 | 0.130 | 0.012 | 0.016 | 1.265 | 3540 | 126 |
| 5.0 | 0.006 | 0.024 | 0.106 | 0.009 | 0.014 | 0.953 | 3320 | 118 |
| 5.2 | 0.009 | 0.025 | 0.159 | 0.010 | 0.017 | 1.094 | 3600 | 127 |
| 5.4 | 0.014 | 0.033 | 0.254 | 0.016 | 0.023 | 1.525 | 4200 | 147 |
| 5.6 | 0.016 | 0.044 | 0.308 | 0.023 | 0.023 | 1.666 | 4340 | 151 |
| 5.8 | 0.023 | 0.042 | 0.283 | 0.027 | 0.018 | 1.232 | 3660 | 126 |
| 6.0 | 0.035 | 0.034 | 0.245 | 0.029 | 0.014 | 0.759 | 2560 | 87.3 |
| 6.2 | 0.027 | 0.019 | 0.149 | 0.018 | 0.009 | 0.362 | 1620 | 54.5 |
| 6.4 | 0.029 | 0.014 | 0.132 | 0.015 | 0.007 | 0.244 | 1200 | 39.3 |
| 6.6 | 0.057 | 0.021 | 0.220 | 0.022 | 0.014 | 0.342 | 1160 | 37 |
| 6.8 | 0.070 | 0.021 | 0.263 | 0.024 | 0.018 | 0.305 | 1140 | 33.9 |
| 7.0 | 0.047 | 0.014 | 0.270 | 0.024 | 0.013 | 0.158 | 1220 | 27.1 |
| 7.2 | 0.026 | 0.011 | 0.767 | 0.025 | 0.009 | 0.080 | 1980 | 25.8 |
| 7.4 | 0.019 | 0.012 | 2.839 | 0.022 | 0.012 | 0.131 | 3660 | 36.2 |
| 7.6 | 0.019 | 0.014 | 5.123 | 0.020 | 0.021 | 0.259 | 5330 | 52.3 |
| 7.8 | 0.033 | 0.014 | 5.069 | 0.022 | 0.028 | 0.379 | 5800 | 62.5 |
| 8.0 | 0.042 | 0.012 | 3.661 | 0.033 | 0.023 | 0.407 | 4900 | 60.8 |
| 8.2 | 0.049 | 0.011 | 1.949 | 0.069 | 0.014 | 0.303 | 3390 | 50.1 |
| 8.4 | 0.060 | 0.012 | 1.051 | 0.098 | 0.011 | 0.214 | 2000 | 35.5 |
| 8.6 | 0.042 | 0.009 | 0.301 | 0.066 | 0.007 | 0.072 | 973 | 21 |
| 8.8 | 0.030 | 0.005 | 0.052 | 0.044 | 0.005 | 0.017 | 390 | 10.9 |
| 9.0 | 0.029 | 0.004 | 0.020 | 0.040 | 0.004 | 0.009 | 161 | 6.34 |
| 9.2 | 0.023 | 0.003 | 0.009 | 0.031 | 0.003 | 0.005 | 91.6 | 4.57 |
| 9.4 | 0.021 | 0.002 | 0.004 | 0.028 | 0.002 | 0.003 | 66.6 | 3.71 |
| 9.6 | 0.019 | 0.002 | 0.003 | 0.026 | 0.002 | 0.002 | 54.4 | 3.22 |
| 9.8 | 0.019 | 0.002 | 0.002 | 0.025 | 0.002 | 0.001 | 45.2 | 2.78 |
| 10.0 | 0.013 | 0.001 | 0.001 | 0.018 | 0.001 | 0.001 | 36.8 | 2.32 |
| 10.2 | 0.014 | 0.001 | 0.000 | 0.018 | 0.001 | 0.000 | 29.8 | 1.92 |
| 10.4 | 0.010 | 0.000 | 0.000 | 0.013 | 0.000 | 0.000 | 22.9 | 1.49 |
| 10.6 | 0.007 | 0.000 | 0.000 | 0.009 | 0.000 | 0.000 | 15 | 0.986 |

The peaks at 1.5 keV are below. A peak's place in LAK is the energy that has the same share of the electrons above it.

| Phase | Binding energy (eV) | In LAK (eV) | Height (b/eV per atom) | Made of |
| --- | --- | --- | --- | --- |
| ZnAu | 4.3 ± 0.1 | 4.4 | 4120 | Au d 96% |
| ZnAu | 5.5 ± 0.1 | 5.6 | 4370 | Au d 92% |
| ZnAu | 7.8 ± 0.1 | 7.9 | 5800 | Zn d 82%, Au d 16% |

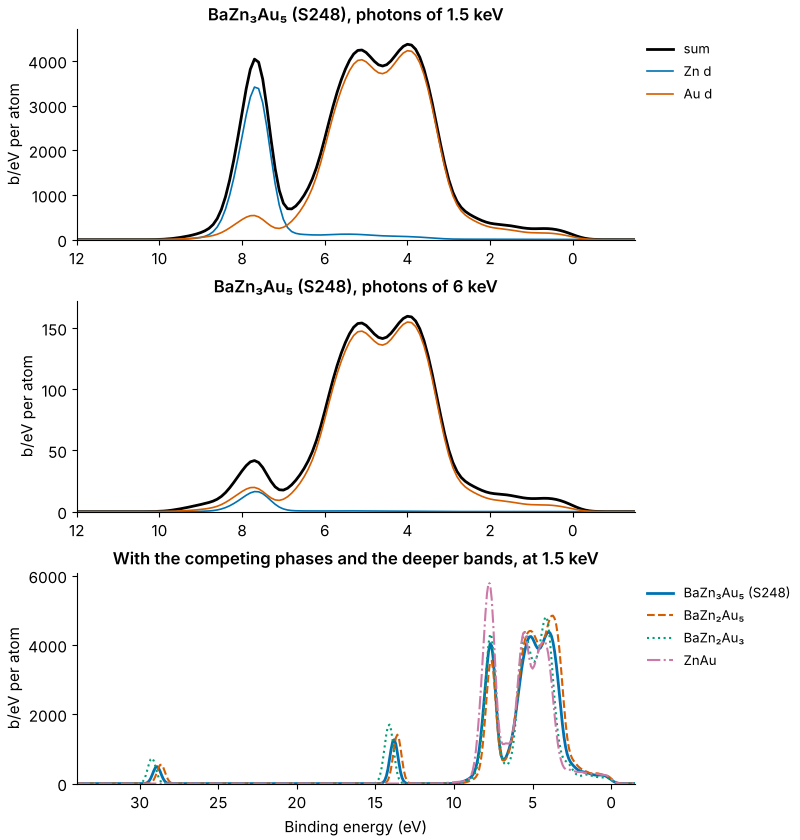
The valence photoemission of BaZn3Au5 (S248) in r²SCAN without spin–orbit coupling, by orbital at two photon energies, and beside its competing phases. Each crystal's energies are counted from its own valence top, or Fermi level if it has no gap, and lines are drawn 0.6 eV wide. The first two panels are scaled to the upper band, so a deeper peak may run off them.

## Wall times

Each is the whole time from the start to the converged result. Like runs can differ several times over from one machine to another.

```
VASP, r²SCAN, valence states, BaZn3Au5 (S248), 18 atoms, 500 eV, 7×5×4 k-points: 24.8 min on 16 virtual CPU cores (AMD EPYC)
VASP, LAK, valence states, BaZn3Au5 (S248), 18 atoms, 500 eV, 7×5×4 k-points: 21.8 min on 16 virtual CPU cores (AMD EPYC)
VASP, r²SCAN, valence states, BaZn2Au5, 32 atoms, 500 eV, 5×4×4 k-points: 34.4 min on 16 virtual CPU cores (AMD EPYC)
VASP, LAK, valence states, BaZn2Au5, 32 atoms, 500 eV, 5×4×4 k-points: 50.7 min on 16 virtual CPU cores (AMD EPYC)
VASP, r²SCAN, valence states, BaZn2Au3, 12 atoms, 500 eV, 7×6×6 k-points: 4.8 min on 16 virtual CPU cores (AMD EPYC)
VASP, LAK, valence states, BaZn2Au3, 12 atoms, 500 eV, 7×6×6 k-points: 5.5 min on 16 virtual CPU cores (AMD EPYC)
VASP, r²SCAN, valence states, ZnAu, 8 atoms, 500 eV, 8×8×8 k-points: 1.1 min on 16 virtual CPU cores (Intel(R) Xeon(R) Processor)
VASP, LAK, valence states, ZnAu, 8 atoms, 500 eV, 8×8×8 k-points: 1.4 min on 16 virtual CPU cores (Intel(R) Xeon(R) Processor @ 2.80GHz)
```
